# The electronic properties of each polymorph of Na5SbO

The nominal charges in Na5SbO are Na +1, Sb -3 and O -2. A search with a learned interatomic potential found its low states, of which a few were chosen to stand for the rest. The states were relaxed in DFT (VASP 6.6.1, r²SCAN+rVV10, PAW, a cutoff of 600 eV, no spin-orbit coupling and no U), keeping their symmetry. They were picked by the potential's energies, as the lowest states of the close polymorphs and of some unlike ones, so some low states are left out. The relaxations used a coarser k-mesh than the final energies and bands. A structure is given by its space group, its conventional cell in Å and degrees, and one atom of each site, with its Wyckoff position and fractional coordinates. Wave vectors and meshes refer to the primitive cell that was calculated, which isn't always the one printed. An atom's neighbours are those within 1.2 times the distance of its nearest, with each distance scaled by the two atoms' covalent radii, and any within the sum of those radii.

The states, with their space group (at a looser tolerance than in the listed structures), their energy in meV per atom above the lowest in DFT and in the learned potential, their volume in Å³/atom, and their r²SCAN+rVV10 gap in eV:
S1 (an ordered state), Pnma: 0.0, 0.0, 21.22, 1.37 (2.10 in the hybrid)
S2 (an ordered state), C2/m: +0.7, +0.4, 21.28, 1.33 (2.04 in the hybrid)
S3 (an ordered state), C2/m: +2.6, +2.2, 21.25, 1.32 (2.04 in the hybrid)
S4 (an ordered state), P1: +2.9, +2.9, 21.27, 1.33 (2.05 in the hybrid)
S7 (an ordered state), Pnma: +3.1, +3.2, 21.19, 1.30 (2.01 in the hybrid)
S8 (an ordered state), P21/c: +3.5, +3.2, 21.29, 1.35 (2.06 in the hybrid)
S9 (an ordered state of polymorph S6), P21/c: +3.7, +3.5, 21.15, 1.33 (2.04 in the hybrid)
S6 (an ordered state), P21/m: +3.7, +3.1, 21.19, 1.31 (2.02 in the hybrid)
S12 (an ordered state), Ima2: +4.1, +3.7, 21.26, 1.36 (2.09 in the hybrid)
S5 (an ordered state), P21/c: +4.1, +3.0, 21.45, 1.35 (2.06 in the hybrid)
S18 (an ordered state), Pm: +7.2, +6.3, 21.31, 1.32 (2.04 in the hybrid)
S38 (an ordered state), P-1: +11.2, +12.0, 21.16, 1.37 (2.07 in the hybrid)
S58 (an ordered state), P1: +17.9, +17.0, 21.60, 1.25 (1.96 in the hybrid)
S77 (an ordered state), P1: +22.6, +20.9, 21.81, 1.05 (1.69 in the hybrid)
S85 (an ordered state), P-1: +26.7, +21.8, 22.34, 1.02 (1.68 in the hybrid)
S114 (an ordered state), P1: +28.3, +25.9, 20.96, 1.19 (1.89 in the hybrid)
S135 (an ordered state), P-1: +38.6, +28.5, 23.98, 0.87 (1.56 in the hybrid)
S210 (an ordered state), P1: +40.6, +34.9, 22.26, 1.05 (1.72 in the hybrid)
The hybrid's share of exact exchange is 1/ε∞. For S114, S135, S12, S9 and S7 it was taken from another low structure's ε∞. Any other ordering takes its framework's.

The polymorphs in DFT, with the static energy of the lowest state calculated for each, in meV per atom above the lowest of all and then against the competing mixture:
S1: 0.0, +6.7
S2: +0.7, +7.4
S3: +2.6, +9.3
S4: +2.9, +9.6
S7: +3.1, +9.9
S8: +3.5, +10.2
S6: +3.7, +10.4
S12: +4.1, +10.8
S5: +4.1, +10.8
S18: +7.2, +13.9
S38: +11.2, +17.9
S58: +17.9, +24.6
S77: +22.6, +29.3
S85: +26.7, +33.4
S114: +28.3, +35.0
S135: +38.6, +45.3
S210: +40.6, +47.3
In static DFT Na5SbO lies 6.7 meV/atom above Na2O and Na3Sb, which are DFT's lowest mixture of the solids that the potential put in a mixture at any temperature. With the potential's free energies shifted by DFT, the lowest polymorph with DFT and its free energy above the products in meV per atom are S1 at +6.7 at 100 K, S1 at +6.9 at 300 K, S1 at +7.0 at 450 K, S1 at +7.1 at 600 K and S1 at +7.3 at 900 K. On that basis, at 100, 300, 450, 600 and 900 K Na5SbO is unstable, and would split into Na2O and Na3Sb.

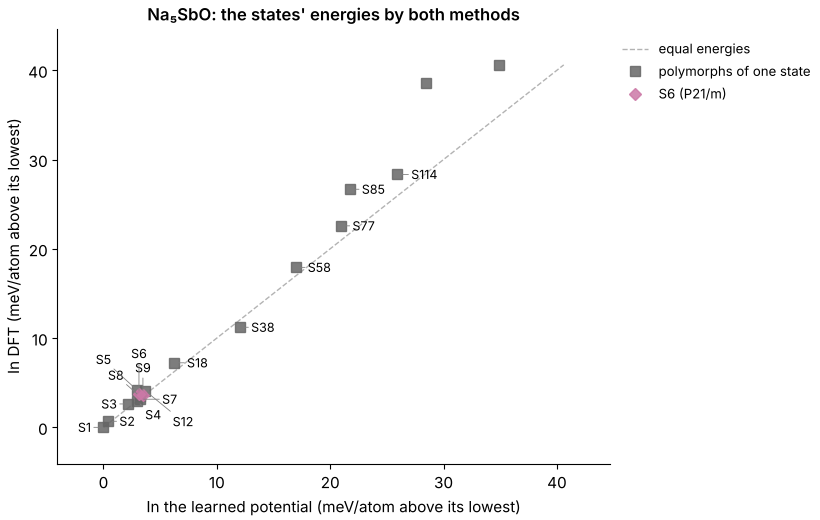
The static energies of the 18 states relaxed in r²SCAN+rVV10 against the learned potential's, by polymorph. Both put S1 lowest. After a common shift the two differ by 2.6 meV/atom, as a root mean square.

## Each polymorph's properties

The polymorphs' properties are for static structures, with no thermal expansion and no shift of the gap by vibrations.

Polymorph S1, which is taken as one ordered structure:
volume: 21.22 Å³/atom
r²SCAN+rVV10 gap: 1.366 eV
r²SCAN+rVV10 direct gap: 1.366 eV
gap in the hybrid: 2.102 eV
mean inverse hole mass: 1.44 per electron mass
mean inverse electron mass: 5.86 per electron mass
framework's ε∞: 5.78

Polymorph S2, which is taken as one ordered structure:
volume: 21.28 Å³/atom
r²SCAN+rVV10 gap: 1.330 eV
r²SCAN+rVV10 direct gap: 1.330 eV
gap in the hybrid: 2.044 eV
mean inverse hole mass: 1.70 per electron mass
mean inverse electron mass: 5.85 per electron mass
framework's ε∞: 5.67

Polymorph S3, which is taken as one ordered structure:
volume: 21.25 Å³/atom
r²SCAN+rVV10 gap: 1.318 eV
r²SCAN+rVV10 direct gap: 1.318 eV
gap in the hybrid: 2.045 eV
mean inverse hole mass: 1.85 per electron mass
mean inverse electron mass: 5.88 per electron mass
framework's ε∞: 5.76

Polymorph S4, which is taken as one ordered structure:
volume: 21.27 Å³/atom
r²SCAN+rVV10 gap: 1.330 eV
r²SCAN+rVV10 direct gap: 1.330 eV
gap in the hybrid: 2.046 eV
mean inverse hole mass: 1.70 per electron mass
mean inverse electron mass: 5.92 per electron mass
framework's ε∞: 5.75

Polymorph S7, which is taken as one ordered structure:
volume: 21.19 Å³/atom
r²SCAN+rVV10 gap: 1.301 eV
r²SCAN+rVV10 direct gap: 1.301 eV
gap in the hybrid: 2.007 eV
mean inverse hole mass: 1.97 per electron mass
mean inverse electron mass: 6.05 per electron mass

Polymorph S8, which is taken as one ordered structure:
volume: 21.29 Å³/atom
r²SCAN+rVV10 gap: 1.350 eV
r²SCAN+rVV10 direct gap: 1.350 eV
gap in the hybrid: 2.061 eV
mean inverse hole mass: 1.85 per electron mass
mean inverse electron mass: 6.02 per electron mass
framework's ε∞: 5.76

Polymorph S6, which is taken as one ordered structure:
volume: 21.19 Å³/atom
r²SCAN+rVV10 gap: 1.315 eV
r²SCAN+rVV10 direct gap: 1.315 eV
gap in the hybrid: 2.020 eV
mean inverse hole mass: 1.85 per electron mass
mean inverse electron mass: 5.95 per electron mass
framework's ε∞: 5.79

Polymorph S12, which is taken as one ordered structure:
volume: 21.26 Å³/atom
r²SCAN+rVV10 gap: 1.361 eV
r²SCAN+rVV10 direct gap: 1.361 eV
gap in the hybrid: 2.094 eV
mean inverse hole mass: 1.54 per electron mass
mean inverse electron mass: 5.89 per electron mass

Polymorph S5, which is taken as one ordered structure:
volume: 21.45 Å³/atom
r²SCAN+rVV10 gap: 1.347 eV
r²SCAN+rVV10 direct gap: 1.347 eV
gap in the hybrid: 2.057 eV
mean inverse hole mass: 0.95 per electron mass
mean inverse electron mass: 6.00 per electron mass
framework's ε∞: 5.73

Polymorph S18, which is taken as one ordered structure:
volume: 21.31 Å³/atom
r²SCAN+rVV10 gap: 1.320 eV
r²SCAN+rVV10 direct gap: 1.320 eV
gap in the hybrid: 2.040 eV
mean inverse hole mass: 1.61 per electron mass
mean inverse electron mass: 6.03 per electron mass
framework's ε∞: 5.80

Polymorph S38, which is taken as one ordered structure:
volume: 21.16 Å³/atom
r²SCAN+rVV10 gap: 1.366 eV
r²SCAN+rVV10 direct gap: 1.366 eV
gap in the hybrid: 2.070 eV
mean inverse hole mass: 2.02 per electron mass
mean inverse electron mass: 5.97 per electron mass
framework's ε∞: 5.73

Polymorph S58, which is taken as one ordered structure:
volume: 21.60 Å³/atom
r²SCAN+rVV10 gap: 1.250 eV
r²SCAN+rVV10 direct gap: 1.250 eV
gap in the hybrid: 1.959 eV
mean inverse hole mass: 1.29 per electron mass
mean inverse electron mass: 5.91 per electron mass
framework's ε∞: 5.75

Polymorph S77, which is taken as one ordered structure:
volume: 21.81 Å³/atom
r²SCAN+rVV10 gap: 1.051 eV
r²SCAN+rVV10 direct gap: 1.051 eV
gap in the hybrid: 1.686 eV
mean inverse hole mass: 1.07 per electron mass
mean inverse electron mass: 6.54 per electron mass
framework's ε∞: 6.10

Polymorph S85, which is taken as one ordered structure:
volume: 22.34 Å³/atom
r²SCAN+rVV10 gap: 1.018 eV
r²SCAN+rVV10 direct gap: 1.018 eV
gap in the hybrid: 1.682 eV
mean inverse hole mass: 1.35 per electron mass
mean inverse electron mass: 6.36 per electron mass
framework's ε∞: 6.11

Polymorph S114, which is taken as one ordered structure:
volume: 20.96 Å³/atom
r²SCAN+rVV10 gap: 1.190 eV
r²SCAN+rVV10 direct gap: 1.190 eV
gap in the hybrid: 1.892 eV
mean inverse hole mass: 1.04 per electron mass
mean inverse electron mass: 6.14 per electron mass

Polymorph S135, which is taken as one ordered structure:
volume: 23.98 Å³/atom
r²SCAN+rVV10 gap: 0.868 eV
r²SCAN+rVV10 direct gap: 0.927 eV
gap in the hybrid: 1.560 eV
mean inverse hole mass: 0.66 per electron mass
mean inverse electron mass: 6.38 per electron mass

Polymorph S210, which is taken as one ordered structure:
volume: 22.26 Å³/atom
r²SCAN+rVV10 gap: 1.046 eV
r²SCAN+rVV10 direct gap: 1.104 eV
gap in the hybrid: 1.721 eV
mean inverse hole mass: 0.41 per electron mass
mean inverse electron mass: 6.29 per electron mass
framework's ε∞: 6.01

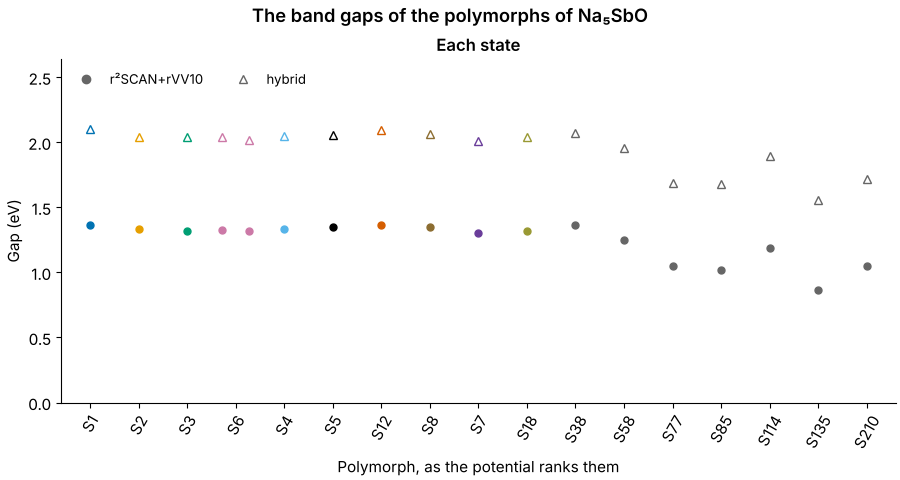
The gaps of each polymorph's states that have DFT, with the hybrid's as triangles; in r²SCAN+rVV10 S1 has 1.37 eV.

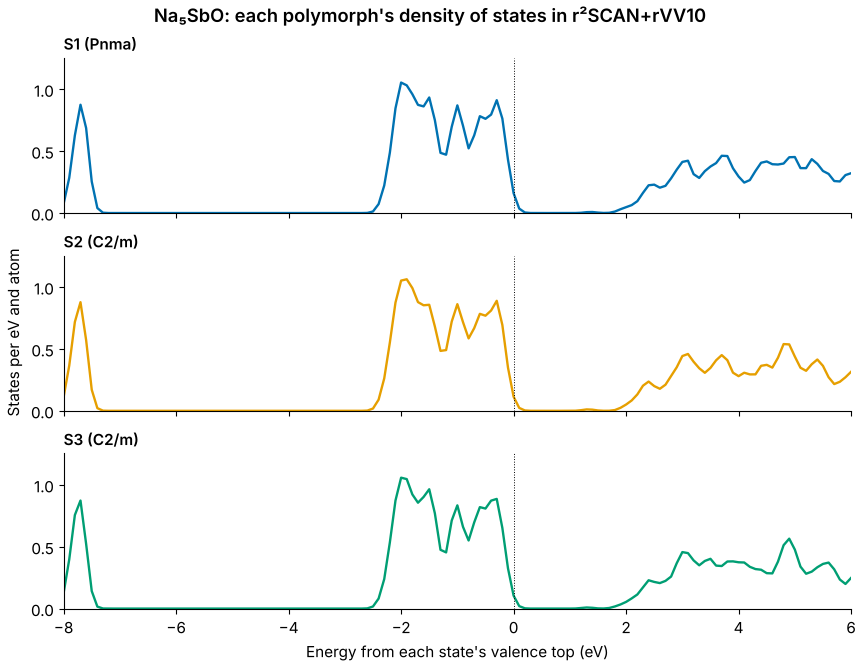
The density of states of S1, S2 and S3, the lowest 3 polymorphs in the potential at 300 K that have DFT. Each state's valence top is put at 0, and each is smeared by 0.1 eV.
